# The vibrations of Na8Li7Ga7Cu8Br30

The nominal charges in Na8Li7Ga7Cu8Br30 are Na +1, Li +1, Ga +1, Cu +1 and Br -1. These are the harmonic vibrations of its low states, in a learned interatomic potential.

## S1, at 0.0 meV/atom

Harmonic phonons, in a supercell of 60 atoms: the mean frequency is 3.54 THz and the highest 11.02 THz.
This small supercell only interpolates most wave vectors, so imaginary modes in it are weak evidence of instability. They came out at q = (0.5, 0.5, 0), 0.35i THz (its cell is too large to follow).
The zero-point energy is 22.0 meV/atom. The vibrational free energy is -58.7 meV/atom at 300 K and -435.6 at 900 K, with entropies of 5.38 and 8.63 k per atom.

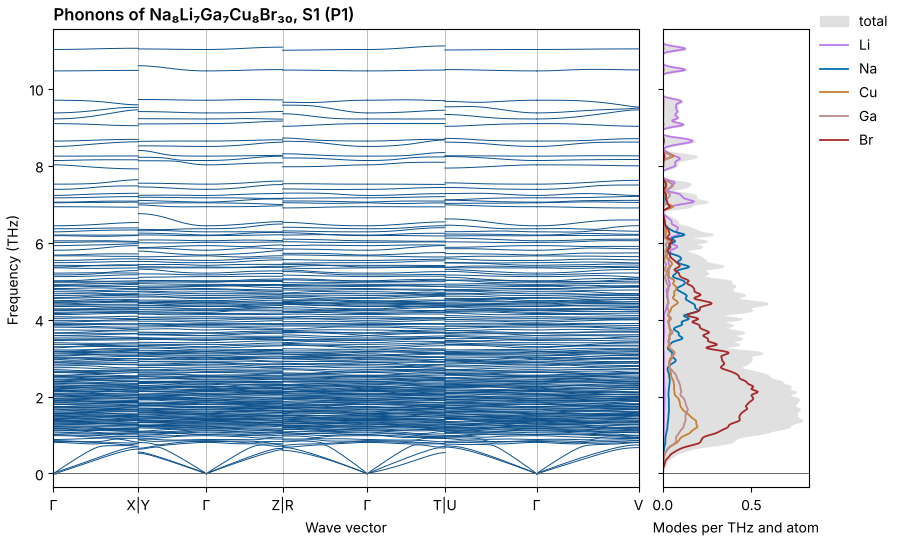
The phonon dispersion of S1, the lowest state, and its density of states by element, from finite displacements in a supercell of 480 atoms in the learned potential, with no splitting of longitudinal and transverse optical modes at Γ. No branch is imaginary. The search's smaller supercell had given 0.35i THz at q = (0.5, 0.5, 0), which this one doesn't bear out. The top tenth of the frequency range, which ends near 11.1 THz, is 96% Li by kinetic energy, and the lowest 15% of the modes are 54% Br, 24% Cu and 17% Ga.

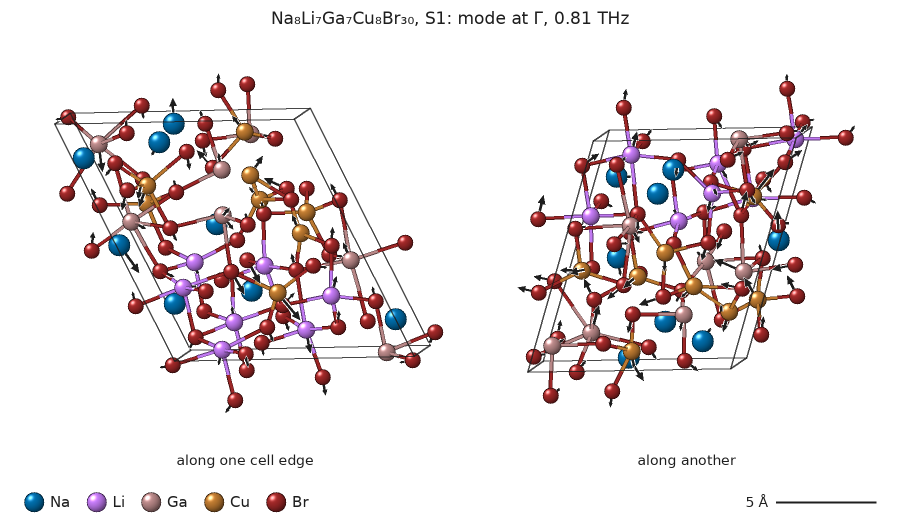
The lowest optical mode at Γ, in S1: 0.81 THz (27 cm⁻¹). By kinetic energy it is 54% Br, 22% Cu and 19% Ga. The arrows give the atoms' displacements, much enlarged and seen along two edges of the cell. Those under 15% of the largest are left out.

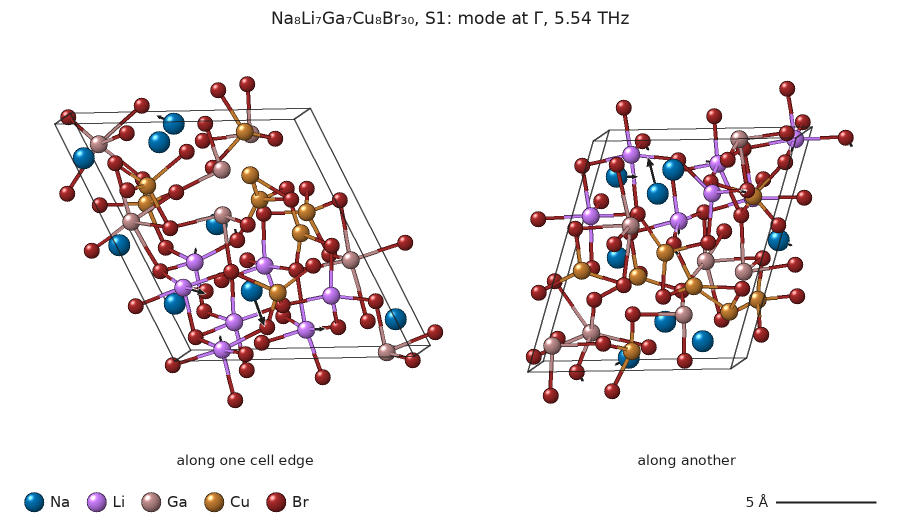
The mode at Γ in which Na carries most of the motion, in S1: 5.54 THz (185 cm⁻¹). By kinetic energy it is 63% Na and 19% Br. The arrows give the atoms' displacements, much enlarged and seen along two edges of the cell. Those under 15% of the largest are left out.

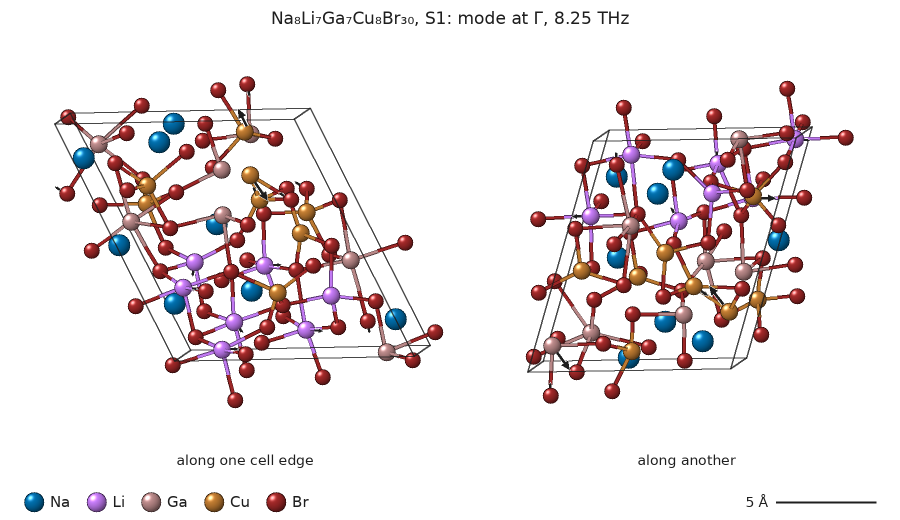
The mode at Γ in which Cu carries most of the motion, in S1: 8.25 THz (275 cm⁻¹). By kinetic energy it is 51% Cu and 39% Ga. The arrows give the atoms' displacements, much enlarged and seen along two edges of the cell. Those under 15% of the largest are left out.

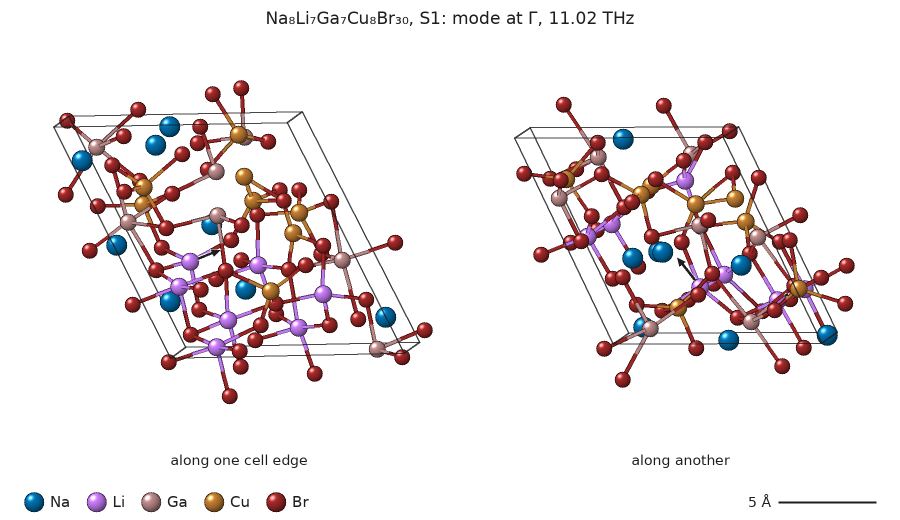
The highest mode at Γ, in S1: 11.02 THz (368 cm⁻¹). By kinetic energy it is 96% Li. The arrows give the atoms' displacements, much enlarged and seen along two edges of the cell. Those under 15% of the largest are left out.

## S4, at +0.1 meV/atom

Harmonic phonons, in a supercell of 60 atoms: the mean frequency is 3.45 THz and the highest 11.03 THz.
This small supercell only interpolates most wave vectors, so imaginary modes in it are weak evidence of instability. They came out at q = (0.5, 0, 0.5), 0.43i THz (its cell is too large to follow); q = (0.5, 0.5, 0), 0.35i THz (its cell is too large to follow); q = (0.5, 0, 0), 0.35i THz (its cell is too large to follow); q = (0.5, 0.5, 0.5), 0.33i THz (its cell is too large to follow).
The zero-point energy is 21.4 meV/atom. The vibrational free energy is -60.0 meV/atom at 300 K and -439.2 at 900 K, with entropies of 5.42 and 8.67 k per atom.

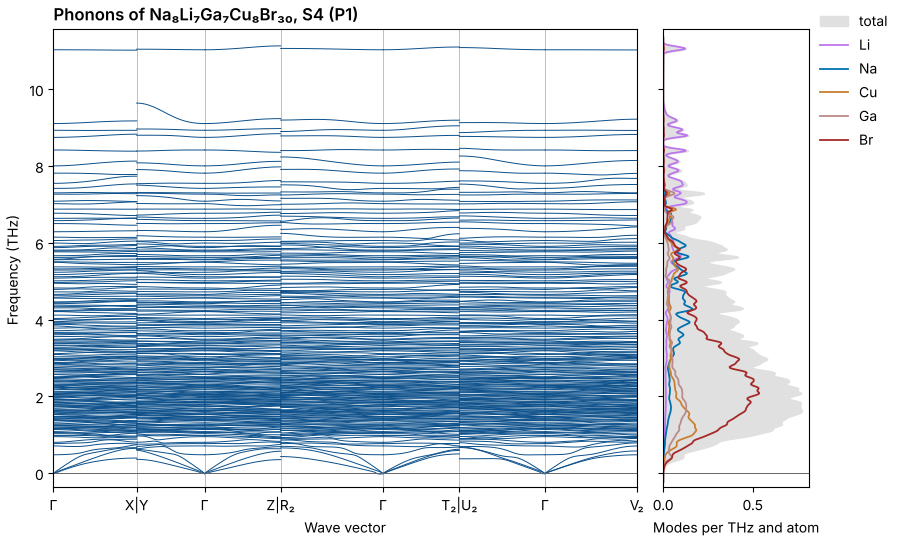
The phonon dispersion of S4, at +0.1 meV/atom, and its density of states by element, from finite displacements in a supercell of 480 atoms in the learned potential, with no splitting of longitudinal and transverse optical modes at Γ. No branch is imaginary by more than 0.1i THz. The search's smaller supercell had given 0.43i THz at q = (0.5, 0, 0.5), which this one doesn't bear out. The top tenth of the frequency range, which ends near 11.1 THz, is 96% Li by kinetic energy, and the lowest 15% of the modes are 52% Br, 26% Cu and 16% Ga.

## S8, at +0.7 meV/atom

Harmonic phonons, in a supercell of 60 atoms: the mean frequency is 3.49 THz and the highest 10.19 THz.
At the few wave vectors tested for instability, no mode lies below 0.3i THz.
The zero-point energy is 21.6 meV/atom. The vibrational free energy is -59.7 meV/atom at 300 K and -438.4 at 900 K, with entropies of 5.41 and 8.66 k per atom.

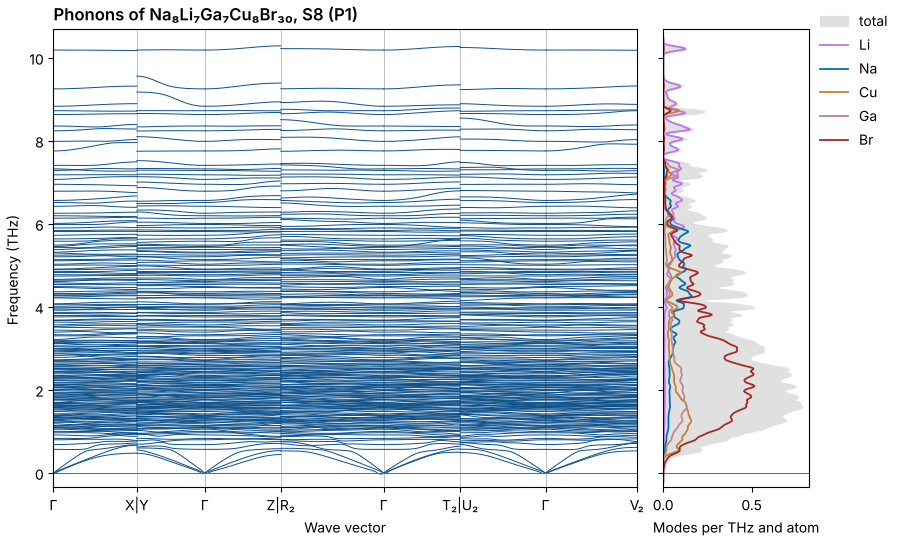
The phonon dispersion of S8, at +0.7 meV/atom, and its density of states by element, from finite displacements in a supercell of 480 atoms in the learned potential, with no splitting of longitudinal and transverse optical modes at Γ. No branch is imaginary by more than 0.1i THz. The top tenth of the frequency range, which ends near 10.3 THz, is 94% Li by kinetic energy, and the lowest 15% of the modes are 54% Br and 26% Cu.
